# The statistical mechanics of VCo5F20

The nominal charges in VCo5F20 are V +5, Co +3 and F -1. This works out the orderings within each of its polymorphs, which polymorph is lowest at each temperature, and whether it would split into other compounds. These energies come from a learned interatomic potential, not from DFT, and are for static structures at zero pressure. Heights are in meV per atom above the lowest state that the search found. A structure is given by its space group, its conventional cell in Å and degrees, and one atom of each site, with its Wyckoff position and fractional coordinates. Wave vectors and meshes refer to the primitive cell that was calculated, which isn't always the one printed. An atom's neighbours are those within 1.2 times the distance of its nearest, with each distance scaled by the two atoms' covalent radii, and any within the sum of those radii.

## Exchanges

The energy in eV to exchange two atoms and relax, from the cheapest to the dearest exchange tried:
In S1, in a cell of 52 atoms: V with Co, 2.33 to 3.16.
In S2, in a cell of 52 atoms: V with Co, 2.27 to 3.28.
In S3, in a cell of 52 atoms: V with Co, 2.29 to 3.27.
In S4, in a cell of 52 atoms: V with Co, 2.36 to 3.19.
In S5, in a cell of 52 atoms: V with Co, 2.43 to 3.15.
In S6, in a cell of 52 atoms: V with Co, 2.80 to 3.19.
In S7, in a cell of 52 atoms: V with Co, 2.48 to 3.27.
In S8, in a cell of 52 atoms: V with Co, 2.26 to 3.24.
In S9, in a cell of 52 atoms: V with Co, 1.74 to 2.65.
In S10, in a cell of 52 atoms: V with Co, 1.63 to 3.13.
In S11, in a cell of 52 atoms: V with Co, 1.57 to 3.12.
In S12, in a cell of 52 atoms: V with Co, 1.68 to 3.14.

## Competing phases

74 phases of these elements were relaxed in the same potential. They are known or predicted structures, some with an element swapped. The lowest mixture of them with the composition VCo5F20, by shares of the atoms, with formation energies in eV per atom:
0.2308 of VF5 (Pnma), -2.5727
0.7692 of CoF3 (R-3c), -2.0351
The mixture's formation energy is -2.1592 and that of the lowest state of VCo5F20 is -2.1332 eV per atom, so the crystal lies 26.0 meV/atom above the mixture at 0 K, without zero-point energy. At 0 K in this potential, VCo5F20 is unstable against decomposition into VF5 and CoF3. A competing phase that the list lacks would raise that height.

Other phases, with the space group that each started in, its formation energy in eV per atom and its height in meV per atom above that mixture's plane, which isn't unique, as the mixture has fewer phases than elements:
V2CoF12 (P-1) -2.539, 0
VF5 (Pnma) -2.572, +1
VF5 (P212121) -2.571, +2
CoF3 (P321) -2.006, +29
VF5 (Pnma) -2.515, +58
VF4 (P21/c) -2.841, +60
VF4 (P21/c) -2.824, +77
CoF2 (P42/mnm) -2.324, +80
VF4 (Pnma) -2.822, +80
CoF2 (Pbcn) -2.311, +93
VF4 (P21/c) -2.806, +95
Co2F5 (Fdd2) -2.096, +97
V2F9 (P63/mcm) -2.622, +100
V2F9 (P63/mcm) -2.613, +109
V2F7 (Imma) -2.962, +158
CoF2 (P4/nbm) -2.244, +159
Co2F7 (P21) -1.721, +192
Co2F7 (C2/c) -1.676, +236
V2F7 (C2/c) -2.878, +242
Co2F7 (P-1) -1.659, +253
V2F7 (C2/c) -2.861, +259
VF3 (C2/c) -3.130, +264
VF3 (R-3c) -3.129, +264
VF3 (Pnma) -3.127, +267
CoF4 (Fdd2) -1.485, +329
CoF4 (I41/a) -1.478, +336
CoF4 (Fdd2) -1.477, +338
CoF5 (Pnma) -1.163, +504
CoF6 (C2/c) -1.047, +515
CoF6 (Pnma) -0.859, +702
CoF6 (Im-3m) -0.839, +723
V2F5 (C2/c) -2.980, +766
F2 (C2/c) 0.000, +930
F2 (Cmce) 0.001, +931
F2 (C2/m) 0.002, +932
VF2 (P42/mnm) -2.909, +1306
VF2 (Pbcn) -2.897, +1318
Co (P-3m1) 0.000, +5350
Co (P63/mmc) 0.000, +5350
Co (P63/mmc) 0.003, +5353
Co (Fm-3m) 0.009, +5359
VCo8 (I4/mmm) -0.016, +5938
VCo3 (P63/mmc) -0.127, +6581
VCo3 (Pm-3m) -0.127, +6582
VCo3 (P63/mmc) -0.124, +6585
VCo3 (Fm-3m) 0.000, +6709
V3Co7 (C2/m) -0.115, +6866
V3Co5 (Cmmm) -0.099, +7289
VCo (Cmcm) -0.119, +7949
VCo (Pm-3m) -0.052, +8015
VCo (Cmmm) -0.052, +8015
V7Co6 (R-3m) -0.145, +8132
V3Co2 (P2/m) -0.142, +8469
V2Co (P42/mnm) -0.163, +8811
V3Co (Pm-3n) -0.162, +9264
V3Co (Fm-3m) -0.072, +9354
V5Co (Cmmm) -0.077, +9803
V7Co (I4/mmm) -0.066, +10040
V8Co (I4/mmm) -0.064, +10118
V10Co (C2/m) -0.052, +10239
V11Co (Immm) -0.044, +10288
V14Co (P-1) -0.037, +10386
V15Co (Cmmm) -0.032, +10414
V (Im-3m) 0.000, +10785
V (Fm-3m) 0.234, +11020
V (P63/mmc) 0.262, +11048

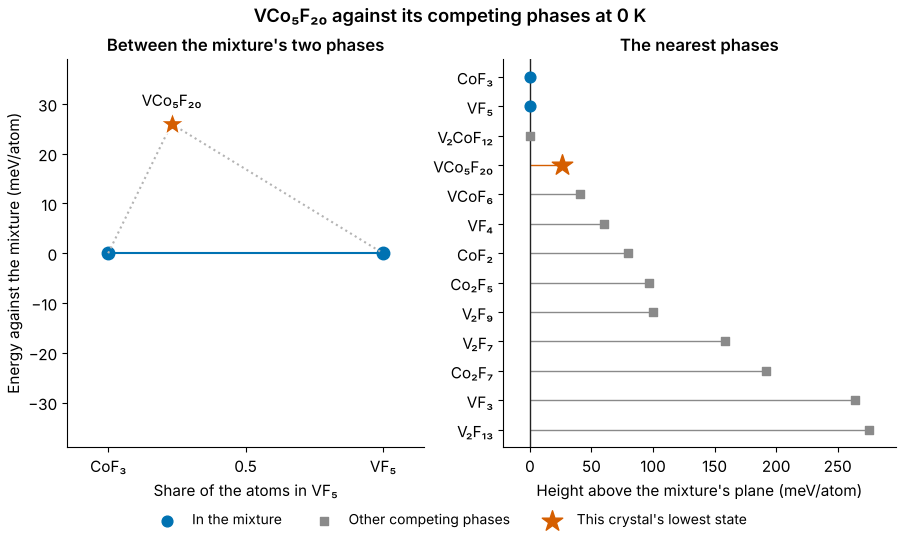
At 0 K the lowest state of VCo5F20 lies 26.0 meV/atom above the lowest mixture of the competing phases that were tried, which by shares of the atoms is 77% CoF3 and 23% VF5. On the right, the lowest form of each nearby phase is set against a plane through the mixture's energies. With fewer phases than elements that plane isn't unique, so the other phases' heights depend on its choice.

## The polymorphs against temperature

A polymorph is one ordered structure, or one framework with all its orderings, and states of nearly the same structure count as one. Its free energy is its static energy, with the free energy of its own orderings if it has any, plus harmonic vibrations, which for a framework are interpolated between those of up to three orderings. The symmetry copies of a framework's lowest ordering don't count as entropy in it. Polymorphs don't mix: at each temperature the crystal takes the one of lowest free energy. The harmonic estimate flatters floppy frameworks, above all when hot, and knows nothing of melting. Orderings are worked out for only a few frameworks at most, so any other polymorph has no entropy of mixing, and its free energy is an upper bound.

The polymorphs in order of free energy at 300 K, with the space group (at a tolerance of its own, so it can differ from the other tables') and the volume in Å³/atom of the lowest state, and the energy in meV per atom above the products: static, and then the free energy at 100, 300, 600 and 900 K:
S1, P1, 13.18: +26.0; +26.4, +25.3, +44.0, +63.3
S3, P1, 13.33: +26.4; +26.8, +25.6, +44.2, +63.3
S2, P1, 13.20: +26.3; +26.8, +25.6, +44.4, +63.6
S4, P1, 13.34: +28.3; +28.4, +27.0, +45.2, +63.9
S5, P1, 13.34: +28.9; +29.2, +27.9, +46.3, +65.3
S6, P1, 13.34: +29.4; +29.7, +28.3, +46.4, +65.1
S8, P1, 13.54: +30.8; +30.8, +29.1, +46.9, +65.2
S10, P1, 13.30: +32.7; +32.3, +30.5, +47.9, +65.9
S11, P1, 13.34: +33.6; +33.4, +31.6, +49.1, +67.2
S12, P1, 13.48: +33.9; +33.6, +31.6, +49.0, +66.8
S16, P1, 13.57: +35.4; +34.6, +32.2, +48.6, +65.6 (its lowest state is S15)
S13, P1, 13.48: +35.3; +34.6, +32.3, +49.0, +66.1
S50, P1, 13.35: +39.9; +37.7, +32.8, +45.5, +58.5 (soft modes, so its free energy is rough)
S9, P1, 11.80: +32.6; +33.5, +33.0, +52.9, +73.3
S46, P1, 13.27: +39.7; +37.8, +33.5, +47.0, +60.9 (soft modes, so its free energy is rough)
S47, P1, 13.18: +39.9; +38.2, +34.1, +48.0, +62.4
S58, P1, 13.51: +40.7; +38.8, +34.4, +47.8, +61.6 (soft modes, so its free energy is rough)
S65, P1, 13.52: +41.1; +39.0, +34.4, +47.4, +60.8 (soft modes, so its free energy is rough)
S52, P1, 13.27: +40.4; +38.6, +34.4, +48.1, +62.2 (soft modes, so its free energy is rough)
S63, P1, 13.52: +41.1; +39.1, +34.4, +47.4, +60.8 (soft modes, so its free energy is rough)
S69, P1, 13.56: +41.5; +39.6, +35.1, +48.4, +62.1 (soft modes, so its free energy is rough)
S71, P1, 13.52: +41.5; +39.6, +35.1, +48.4, +62.2 (soft modes, so its free energy is rough)
S85, P1, 13.67: +42.3; +40.3, +35.7, +48.8, +62.3 (soft modes, so its free energy is rough)
S80, P1, 13.55: +42.0; +40.2, +36.0, +49.7, +63.9 (its lowest state is S79; soft modes, so its free energy is rough)
S95, P-1, 13.97: +42.9; +41.0, +36.4, +49.4, +63.0 (soft modes, so its free energy is rough)
S108, P1, 13.61: +43.4; +41.4, +36.8, +49.9, +63.5 (soft modes, so its free energy is rough)
S259, P1, 13.29: +50.8; +48.4, +43.4, +55.9, +68.8 (soft modes, so its free energy is rough)
S502, C2, 12.55: +59.8; +59.6, +57.0, +73.6, +90.7 (vibrations borrowed from the most alike state)
S591, P21, 12.63: +62.7; +62.5, +60.2, +77.2, +94.7 (vibrations borrowed from the most alike state)

Would VCo5F20 split into other compounds? At each temperature in K, its lowest polymorph, that polymorph's free energy in meV per atom above the products', so that it splits where this is positive, and the reaction:
0 (static): S1, +26.0; VCo5F20 → VF5 + 5 CoF3
100: S1, +26.4; VCo5F20 → VF5 + 5 CoF3
200: S1, +25.8; VCo5F20 → VF5 + 5 CoF3
300: S1, +25.3; VCo5F20 → VF5 + 5 CoF3
450: S1, +34.0; VCo5F20 → 5 CoF3 + VF5 (gas)
600: S1, +44.0; VCo5F20 → 5 CoF3 + VF5 (gas)
750: S50, +52.1; VCo5F20 → 5 CoF3 + VF5 (gas)
900: S50, +58.5; VCo5F20 → 5 CoF3 + VF5 (gas)

In this potential, at 100, 200 and 300 K VCo5F20 is unstable, and would split into CoF3 and VF5; at 450, 600, 750 and 900 K it is unstable, and would split into CoF3 and VF5 gas. The products are the lowest mixture of the competing phases at each temperature, as ordered harmonic solids or ideal gases at 1 bar. There are no liquids, so a temperature at which a gas appears is rough. They form no solid solutions, which flatters a hot crystal. Nothing here says how fast it would split. VF5 had over 1% of imaginary modes in a small supercell, which were counted as real, so the products' free energy is rough.

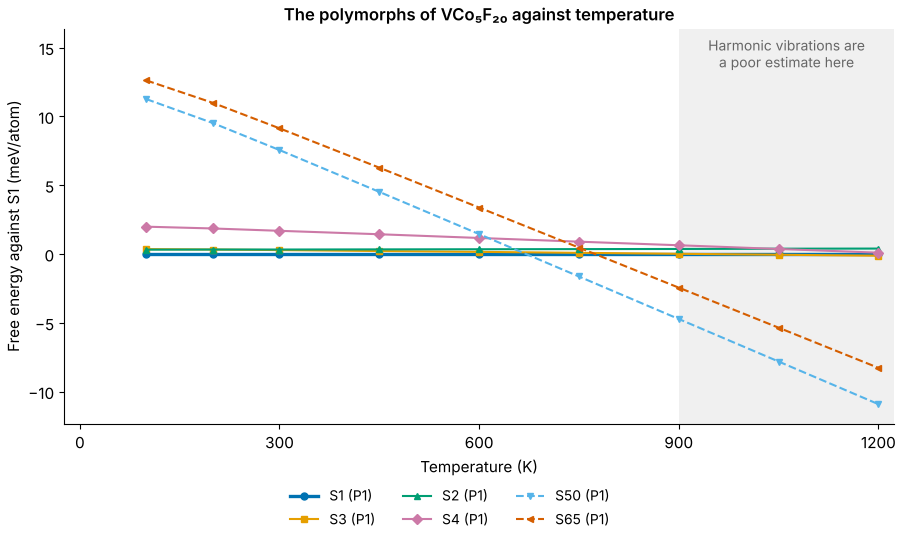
The free energies of the 6 polymorphs that come nearest to the lowest at some temperature up to 900 K, each with harmonic vibrations and any orderings of its own. The lowest is S1 from 100 to 600 K and S50 from 750 to 900 K. The next is S3 at 300 K, 0.3 meV/atom higher, and S65 at 900 K, 2.3 meV/atom higher. Dashed lines are rough: S50 and S65 owe much to soft modes, where the harmonic estimate is poor.

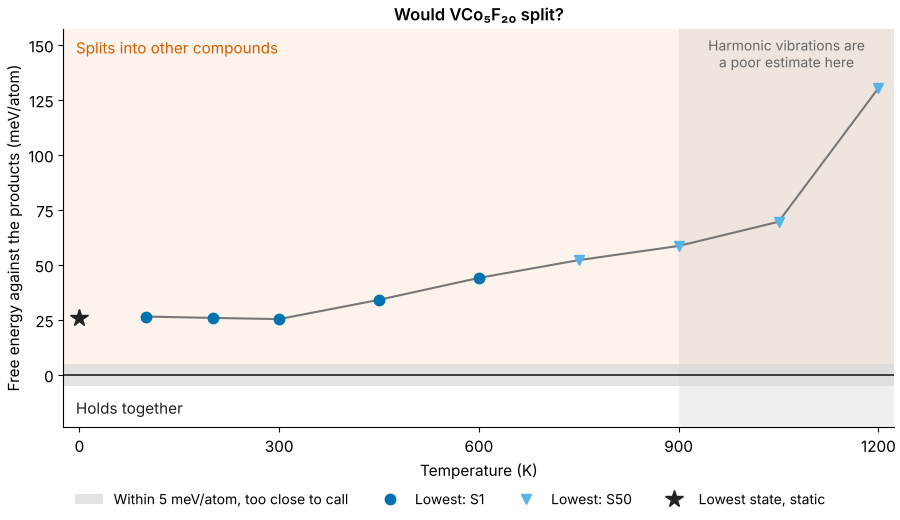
The free energy of the lowest polymorph against the lowest products at each temperature, in the learned potential with harmonic vibrations on both sides. It lies at +25.3 meV/atom at 300 K and +58.5 at 900 K. S50 owes much to soft modes, where the harmonic estimate is poor. The products are CoF3 and VF5 at 300 K, and CoF3 and VF5 gas at 900 K. By 1200 K they are CoF3 gas and VF5 gas. They form no solid solutions, and nothing is allowed to melt.
